# The statistical mechanics of Mg5Sb4S2O9

The nominal charges in Mg5Sb4S2O9 are Mg +2, Sb +3, S -2 and O -2. This works out the orderings within each of its polymorphs, which polymorph is lowest at each temperature, and whether it would split into other compounds. These energies come from a learned interatomic potential, not from DFT, and are for static structures at zero pressure. Heights are in meV per atom above the lowest state that the search found. A structure is given by its space group, its conventional cell in Å and degrees, and one atom of each site, with its Wyckoff position and fractional coordinates. Wave vectors and meshes refer to the primitive cell that was calculated, which isn't always the one printed. An atom's neighbours are those within 1.2 times the distance of its nearest, with each distance scaled by the two atoms' covalent radii, and any within the sum of those radii.

## Exchanges

The energy in eV to exchange two atoms and relax, from the cheapest to the dearest exchange tried:
In S1, in a cell of 40 atoms: O with S, 0.73 to 1.70; Mg with Sb, 2.38 to 3.96.
In S2, in a cell of 40 atoms: O with S, 0.84 to 2.06; Mg with Sb, 1.84 to 2.98.
In S3, in a cell of 40 atoms: O with S, 0.50 to 2.12; Mg with Sb, 1.86 to 3.06.
In S4, in a cell of 40 atoms: O with S, 0.52 to 1.22; Mg with Sb, 2.11 to 3.64.
In S11, in a cell of 40 atoms: O with S, 0.50 to 1.83; Mg with Sb, 1.32 to 3.64.
In S18, in a cell of 40 atoms: O with S, 0.20 to 1.84; Mg with Sb, 1.41 to 3.14.

## Framework F1

Framework F1 was taken from state S3. In its cell of 40 atoms, O and S share sites, which gives 7315 arrangements. With the shared sites taken as alike it has space group P1, and 2 symmetry operations map the cell on itself. Symmetry leaves 3685 distinct ones, and all were relaxed. In 2445 the atoms left the framework as they relaxed.

At 300 K, kT = 0.02585 eV. For F1, the 10 largest terms g exp(−ΔE/kT), with ΔE in eV for the cell of 40 atoms above its lowest ordering, and g the number of arrangements that an ordering stands for:
1 × exp(−0.0000/0.02585) = 1
1 × exp(−0.1121/0.02585) = 0.0131
2 × exp(−0.4269/0.02585) = 1.346e-07
2 × exp(−0.4547/0.02585) = 4.6e-08
2 × exp(−0.5768/0.02585) = 4.079e-10
1 × exp(−0.5590/0.02585) = 4.06e-10
2 × exp(−0.6024/0.02585) = 1.515e-10
2 × exp(−0.6131/0.02585) = 1.004e-10
2 × exp(−0.6444/0.02585) = 2.989e-11
2 × exp(−0.6511/0.02585) = 2.309e-11
The other 3675 orderings add 4.206e-11.
Z = 1.013, so F = −kT ln Z = -0.0003 eV for the cell, or -0.01 meV/atom. The mean ΔE is 0.0014 eV, so S = ln Z + ⟨ΔE⟩/kT = 0.013 + 0.056 = 0.069 k for the cell, against ln 7315 = 8.898 k for a random arrangement.

At 900 K, kT = 0.07756 eV. For F1, the 10 largest terms g exp(−ΔE/kT), with ΔE in eV for the cell of 40 atoms above its lowest ordering, and g the number of arrangements that an ordering stands for:
1 × exp(−0.0000/0.07756) = 1
1 × exp(−0.1121/0.07756) = 0.2357
2 × exp(−0.4269/0.07756) = 0.008135
2 × exp(−0.4547/0.07756) = 0.005688
2 × exp(−0.5768/0.07756) = 0.001177
2 × exp(−0.6024/0.07756) = 0.0008463
1 × exp(−0.5590/0.07756) = 0.0007405
2 × exp(−0.6131/0.07756) = 0.0007378
2 × exp(−0.6444/0.07756) = 0.0004927
2 × exp(−0.6511/0.07756) = 0.000452
The other 3675 orderings add 0.001408.
Z = 1.255, so F = −kT ln Z = -0.0176 eV for the cell, or -0.44 meV/atom. The mean ΔE is 0.0288 eV, so S = ln Z + ⟨ΔE⟩/kT = 0.227 + 0.371 = 0.599 k for the cell, against ln 7315 = 8.898 k for a random arrangement.

For F1 against temperature: the mean energy and the free energy of the arrangements (meV/atom above the lowest state, without vibrations), their entropy and heat capacity (k per atom), the lowest ordering's share, and the Warren–Cowley parameters of nearest shared sites (O-S), which are negative where unlike neighbours are commoner than by chance. Where the atoms' sizes differ much, that shell can miss the longer bonds, and since the parameters are normalised by the overall composition they can then pass their usual bounds. An ordering's symmetry copies count as arrangements here. A random arrangement's entropy is 0.222 k per atom.
100 K: E +7.1, F +7.1, S 0.000, C 0.000, lowest 100%, α 0.53
200 K: E +7.1, F +7.1, S 0.000, C 0.002, lowest 100%, α 0.53
300 K: E +7.1, F +7.1, S 0.002, C 0.006, lowest 99%, α 0.53
450 K: E +7.3, F +7.1, S 0.005, C 0.011, lowest 95%, α 0.52
600 K: E +7.4, F +7.0, S 0.008, C 0.012, lowest 90%, α 0.50
750 K: E +7.6, F +6.8, S 0.012, C 0.016, lowest 85%, α 0.49
900 K: E +7.8, F +6.7, S 0.015, C 0.023, lowest 80%, α 0.48
1050 K: E +8.2, F +6.4, S 0.019, C 0.034, lowest 75%, α 0.47
1200 K: E +8.7, F +6.2, S 0.025, C 0.049, lowest 69%, α 0.45; 1.8% has left the framework
1500 K: E +10.4, F +5.3, S 0.039, C 0.080, lowest 58%, α 0.43; 5.5% has left the framework
1800 K: E +12.8, F +4.1, S 0.056, C 0.104, lowest 46%, α 0.40; 11% has left the framework

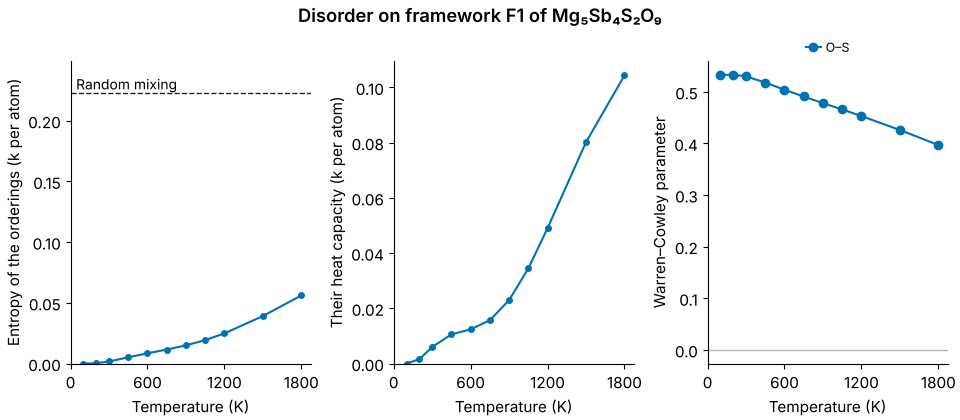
The orderings of framework F1 in equilibrium, without vibrations. Their entropy is 0.002 k per atom at 300 K and 0.015 at 900 K, against 0.222 for random mixing. A negative Warren–Cowley parameter means that unlike neighbours are commoner than by chance.

The lowest ordering of F1:
P1; a 5.222, b 8.115, c 8.896, α 107.4, β 94.1, γ 108.3
Mg 0.893 0.828 0.549
Mg 0.355 0.671 0.641
Mg 0.130 0.224 0.587
Mg 0.514 0.028 0.509
Mg 0.640 0.403 0.453
Sb 0.809 0.523 0.791
Sb 0.032 0.961 0.241
Sb 0.281 0.579 0.232
Sb 0.530 0.087 0.855
S 0.903 0.325 0.236
S 0.385 0.849 0.965
O 0.628 0.919 0.676
O 0.957 0.631 0.626
O 0.809 0.293 0.636
O 0.236 0.051 0.677
O 0.440 0.466 0.676
O 0.168 0.794 0.348
O 0.509 0.605 0.427
O 0.340 0.160 0.395
O 0.827 0.983 0.416
Mg has 5 or 6 S/O at 1.95–2.78 Å; Sb has 3 S/O at 1.95–2.37 Å.
Volume 16.79 Å³/atom. Energy +7.1 meV/atom.

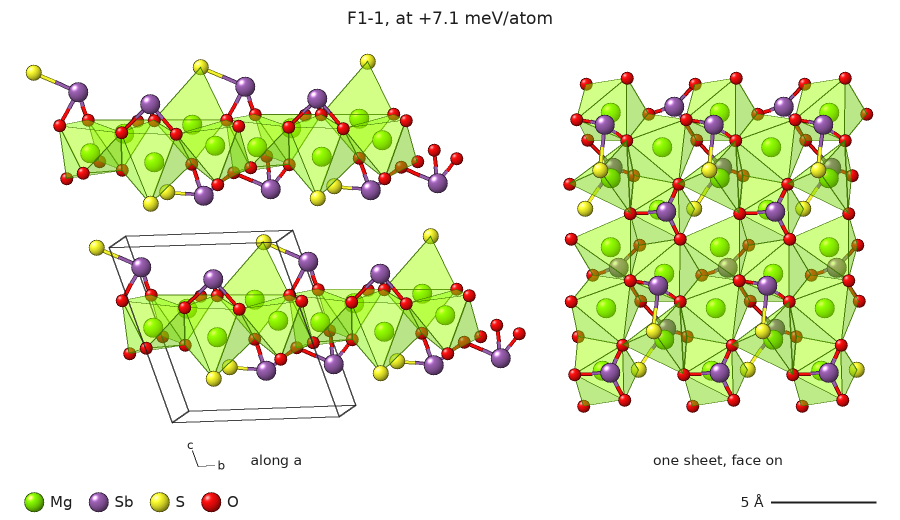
F1-1, at +7.1 meV/atom, seen along a (left) and as one sheet, face on (right), with its conventional cell outlined. Polyhedra are drawn round Mg.

The special quasirandom structure of F1, relaxed:
P1; a 8.078, b 9.828, c 10.006, α 64.9, β 87.0, γ 66.0
Mg 0.851 0.762 0.717
Mg 0.666 0.521 0.887
Mg 0.251 0.680 0.805
Mg 0.984 0.033 0.524
Mg 0.464 0.870 0.630
Mg 0.827 0.227 0.205
Mg 0.640 0.968 0.343
Mg 0.227 0.159 0.255
Mg 0.033 0.506 0.008
Mg 0.410 0.420 0.127
Sb 0.639 0.569 0.568
Sb 0.940 0.456 0.309
Sb 0.540 0.760 0.010
Sb 0.074 0.764 0.424
Sb 0.503 0.232 0.963
Sb 0.941 0.942 0.919
Sb 0.444 0.259 0.476
Sb 0.046 0.300 0.856
S 0.313 0.850 0.339
S 0.188 0.998 0.725
S 0.722 0.079 0.664
S 0.821 0.823 0.156
O 0.921 0.526 0.830
O 0.703 0.755 0.540
O 0.069 0.779 0.616
O 0.477 0.634 0.702
O 0.785 0.535 0.116
O 0.630 0.772 0.824
O 0.012 0.739 0.898
O 0.435 0.075 0.449
O 0.798 0.365 0.760
O 0.872 0.993 0.356
O 0.649 0.312 0.032
O 0.288 0.439 0.935
O 0.034 0.246 0.069
O 0.455 0.137 0.165
O 0.575 0.318 0.312
O 0.164 0.415 0.212
O 0.992 0.224 0.351
O 0.430 0.625 0.991
Mg has 4 to 6 S/O at 1.94–2.71 Å (uncounted ones from 2.37); Sb has 3 or 4 S/O at 1.92–2.77 Å.
Volume 16.25 Å³/atom. Energy +69.6 meV/atom.

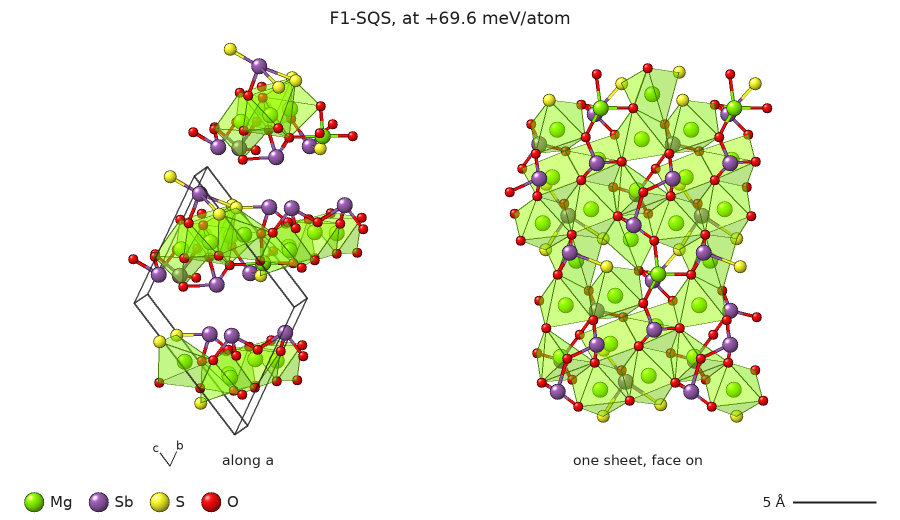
F1-SQS, at +69.6 meV/atom, seen along a (left) and as one sheet, face on (right), with its conventional cell outlined. Polyhedra are drawn round Mg where four to nine neighbours enclose it.

## Framework F2

Framework F2 was taken from state S4. In its cell of 40 atoms, O and S share sites, which gives 7315 arrangements. With the shared sites taken as alike it has space group P1, and 1 symmetry operations map the cell on itself. 682 distinct ones were relaxed. A lattice cluster expansion proposed most of them, by importance sampling, but every energy is the potential's own. In 289 the atoms left the framework as they relaxed.

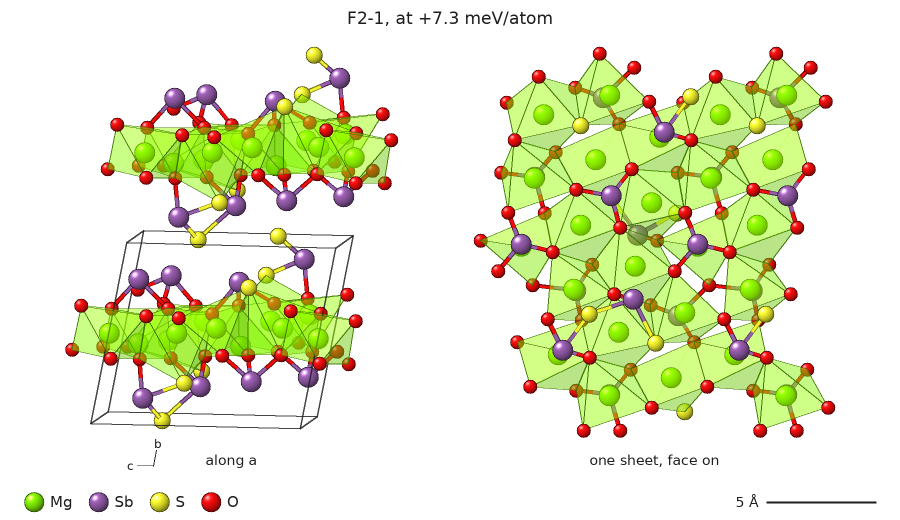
F2-1, at +7.3 meV/atom, seen along a (left) and as one sheet, face on (right), with its conventional cell outlined. Polyhedra are drawn round Mg.

The special quasirandom structure of F2, relaxed:
P1; a 8.194, b 9.797, c 10.578, α 94.5, β 107.0, γ 113.3
Mg 0.024 0.517 0.993
Mg 0.785 0.489 0.696
Mg 0.347 0.474 0.573
Mg 0.103 0.411 0.749
Mg 0.525 0.394 0.847
Mg 0.989 0.528 0.471
Mg 0.809 0.540 0.194
Mg 0.547 0.659 0.096
Mg 0.225 0.522 0.289
Mg 0.544 0.425 0.349
Sb 0.707 0.774 0.850
Sb 0.234 0.125 0.612
Sb 0.717 0.186 0.778
Sb 0.259 0.754 0.780
Sb 0.720 0.735 0.466
Sb 0.273 0.282 0.029
Sb 0.862 0.260 0.245
Sb 0.255 0.865 0.350
S 0.433 0.255 0.497
S 0.880 0.758 0.066
S 0.334 0.743 0.172
S 0.485 0.908 0.568
O 0.061 0.609 0.830
O 0.817 0.589 0.538
O 0.478 0.726 0.907
O 0.204 0.577 0.645
O 0.603 0.567 0.743
O 0.831 0.298 0.657
O 0.766 0.394 0.864
O 0.258 0.320 0.702
O 0.135 0.385 0.936
O 0.450 0.159 0.773
O 0.078 0.659 0.349
O 0.468 0.581 0.445
O 0.679 0.637 0.284
O 0.948 0.418 0.144
O 0.737 0.374 0.304
O 0.299 0.368 0.206
O 0.087 0.384 0.403
O 0.519 0.444 0.030
Mg has 5 or 6 S/O at 1.93–2.65 Å (uncounted ones from 2.37); Sb has 3 S/O at 1.90–2.52 Å.
Volume 18.18 Å³/atom. Energy +66.1 meV/atom.

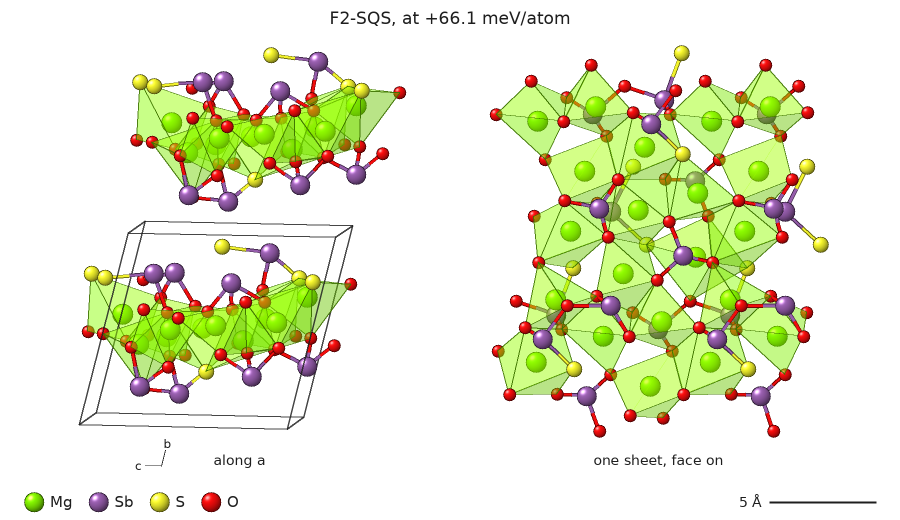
F2-SQS, at +66.1 meV/atom, seen along a (left) and as one sheet, face on (right), with its conventional cell outlined. Polyhedra are drawn round Mg.

## Framework F3

Framework F3 was taken from state S18. In its cell of 40 atoms, O and S share sites, which gives 7315 arrangements. With the shared sites taken as alike it has space group P1, and 2 symmetry operations map the cell on itself. 542 distinct ones were relaxed. A lattice cluster expansion proposed most of them, by importance sampling, but every energy is the potential's own. In 283 the atoms left the framework as they relaxed.

At 300 K, kT = 0.02585 eV. For F3, the 10 largest terms g exp(−ΔE/kT), with ΔE in eV for the cell of 40 atoms above its lowest ordering, and g the number of arrangements that an ordering stands for:
1 × exp(−0.0000/0.02585) = 1
1 × exp(−0.0535/0.02585) = 0.1262
2 × exp(−0.2048/0.02585) = 0.0007253
2 × exp(−0.2220/0.02585) = 0.0003729
2 × exp(−0.2812/0.02585) = 3.771e-05
2 × exp(−0.3275/0.02585) = 6.304e-06
2 × exp(−0.3394/0.02585) = 3.969e-06
2 × exp(−0.3505/0.02585) = 2.586e-06
2 × exp(−0.3775/0.02585) = 9.113e-07
1 × exp(−0.3690/0.02585) = 6.325e-07
The other 532 orderings add 2.18e-07.
Z = 1.127, so F = −kT ln Z = -0.0031 eV for the cell, or -0.08 meV/atom. The mean ΔE is 0.0062 eV, so S = ln Z + ⟨ΔE⟩/kT = 0.120 + 0.240 = 0.360 k for the cell, against ln 7315 = 8.898 k for a random arrangement.

At 900 K, kT = 0.07756 eV. For F3, the 10 largest terms g exp(−ΔE/kT), with ΔE in eV for the cell of 40 atoms above its lowest ordering, and g the number of arrangements that an ordering stands for:
1 × exp(−0.0000/0.07756) = 1
1 × exp(−0.0535/0.07756) = 0.5015
2 × exp(−0.2048/0.07756) = 0.1426
2 × exp(−0.2220/0.07756) = 0.1143
2 × exp(−0.2812/0.07756) = 0.05323
2 × exp(−0.3275/0.07756) = 0.02932
2 × exp(−0.3394/0.07756) = 0.02513
2 × exp(−0.3505/0.07756) = 0.02179
2 × exp(−0.3775/0.07756) = 0.01539
2 × exp(−0.4220/0.07756) = 0.008664
The other 532 orderings add 0.02691.
Z = 1.939, so F = −kT ln Z = -0.0513 eV for the cell, or -1.28 meV/atom. The mean ΔE is 0.0747 eV, so S = ln Z + ⟨ΔE⟩/kT = 0.662 + 0.963 = 1.625 k for the cell, against ln 7315 = 8.898 k for a random arrangement.

For F3 against temperature: the mean energy and the free energy of the arrangements (meV/atom above the lowest state, without vibrations), their entropy and heat capacity (k per atom), the lowest ordering's share, and the Warren–Cowley parameters of nearest shared sites (O-S), which are negative where unlike neighbours are commoner than by chance. Where the atoms' sizes differ much, that shell can miss the longer bonds, and since the parameters are normalised by the overall composition they can then pass their usual bounds. An ordering's symmetry copies count as arrangements here. A random arrangement's entropy is 0.222 k per atom.
100 K: E +10.0, F +10.0, S 0.000, C 0.002, lowest 100%, α 0.47
200 K: E +10.0, F +9.9, S 0.004, C 0.010, lowest 96%, α 0.46
300 K: E +10.1, F +9.9, S 0.009, C 0.012, lowest 89%, α 0.44
450 K: E +10.3, F +9.7, S 0.015, C 0.019, lowest 79%, α 0.41
600 K: E +10.6, F +9.5, S 0.022, C 0.033, lowest 69%, α 0.40
750 K: E +11.2, F +9.1, S 0.031, C 0.046, lowest 60%, α 0.38
900 K: E +11.8, F +8.7, S 0.041, C 0.055, lowest 52%, α 0.37
1050 K: E +12.6, F +8.1, S 0.050, C 0.060, lowest 44%, α 0.36; 1.5% has left the framework
1200 K: E +13.4, F +7.4, S 0.058, C 0.062, lowest 37%, α 0.35; 2.6% has left the framework
1500 K: E +15.0, F +5.7, S 0.072, C 0.064, lowest 27%, α 0.33; 5.7% has left the framework
1800 K: E +16.7, F +3.7, S 0.084, C 0.067, lowest 20%, α 0.32; 8.9% has left the framework; 2.2% rests on samples worth 5 independent ones

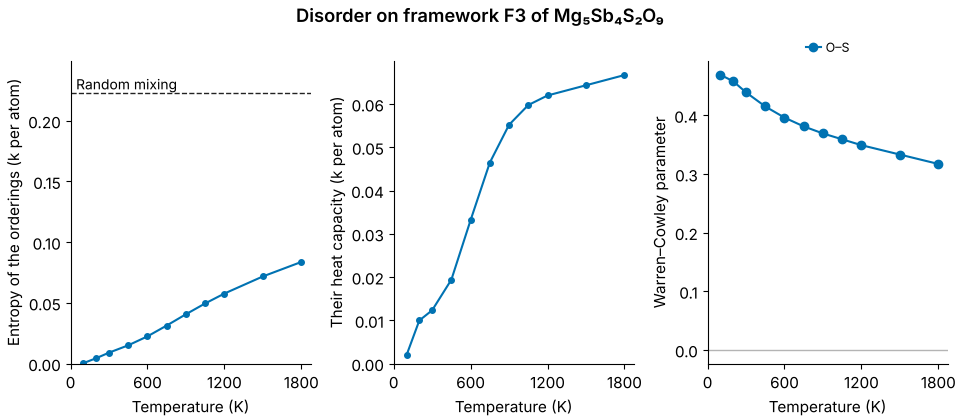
The orderings of framework F3 in equilibrium, without vibrations. Their entropy is 0.009 k per atom at 300 K and 0.041 at 900 K, against 0.222 for random mixing. A negative Warren–Cowley parameter means that unlike neighbours are commoner than by chance.

The lowest ordering of F3:
P1; a 5.301, b 7.941, c 8.212, α 71.1, β 89.0, γ 72.7
Mg 0.399 0.739 0.465
Mg 0.752 0.961 0.477
Mg 0.563 0.365 0.413
Mg 0.994 0.501 0.547
Mg 0.183 0.049 0.634
Sb 0.143 0.216 0.204
Sb 0.591 0.234 0.778
Sb 0.521 0.661 0.868
Sb 0.938 0.693 0.182
S 0.101 0.636 0.771
S 0.313 0.915 0.976
O 0.748 0.761 0.369
O 0.104 0.002 0.392
O 0.285 0.269 0.628
O 0.251 0.599 0.348
O 0.482 0.194 0.306
O 0.509 0.844 0.637
O 0.907 0.420 0.299
O 0.644 0.466 0.612
O 0.798 0.119 0.620
Mg has 5 or 6 S/O at 1.94–2.68 Å (uncounted ones from 2.42); Sb has 3 S/O at 1.93–2.46 Å.
Volume 15.56 Å³/atom. Energy +10.0 meV/atom.

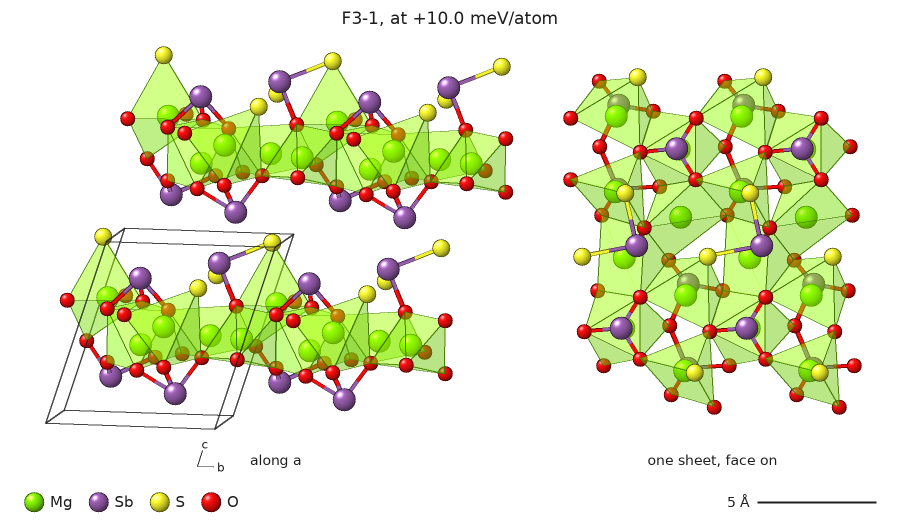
F3-1, at +10.0 meV/atom, seen along a (left) and as one sheet, face on (right), with its conventional cell outlined. Polyhedra are drawn round Mg.

The special quasirandom structure of F3, relaxed:
P1; a 8.345, b 9.631, c 9.883, α 112.3, β 113.2, γ 92.8
Mg 0.414 0.215 0.692
Mg 0.344 0.869 0.391
Mg 0.123 0.357 0.753
Mg 0.012 0.982 0.504
Mg 0.289 0.528 0.225
Mg 0.915 0.668 0.201
Mg 0.822 0.417 0.830
Mg 0.614 0.820 0.263
Mg 0.554 0.428 0.042
Mg 0.729 0.065 0.658
Sb 0.165 0.742 0.988
Sb 0.151 0.171 0.918
Sb 0.554 0.007 0.838
Sb 0.878 0.066 0.207
Sb 0.519 0.208 0.386
Sb 0.724 0.684 0.476
Sb 0.169 0.486 0.455
Sb 0.504 0.621 0.846
S 0.191 0.109 0.377
S 0.857 0.240 0.452
S 0.150 0.756 0.503
S 0.983 0.379 0.166
O 0.152 0.703 0.165
O 0.311 0.379 0.035
O 0.369 0.423 0.787
O 0.024 0.537 0.826
O 0.581 0.230 0.915
O 0.474 0.009 0.622
O 0.186 0.143 0.720
O 0.946 0.245 0.807
O 0.777 0.985 0.830
O 0.718 0.560 0.964
O 0.605 0.275 0.623
O 0.807 0.900 0.521
O 0.843 0.883 0.249
O 0.498 0.989 0.332
O 0.420 0.709 0.022
O 0.715 0.610 0.255
O 0.488 0.713 0.358
O 0.382 0.483 0.425
Mg has 3 to 6 S/O at 1.92–2.78 Å (uncounted ones from 2.35); Sb has 3 S/O at 1.91–2.60 Å.
Volume 16.41 Å³/atom. Energy +85.3 meV/atom.

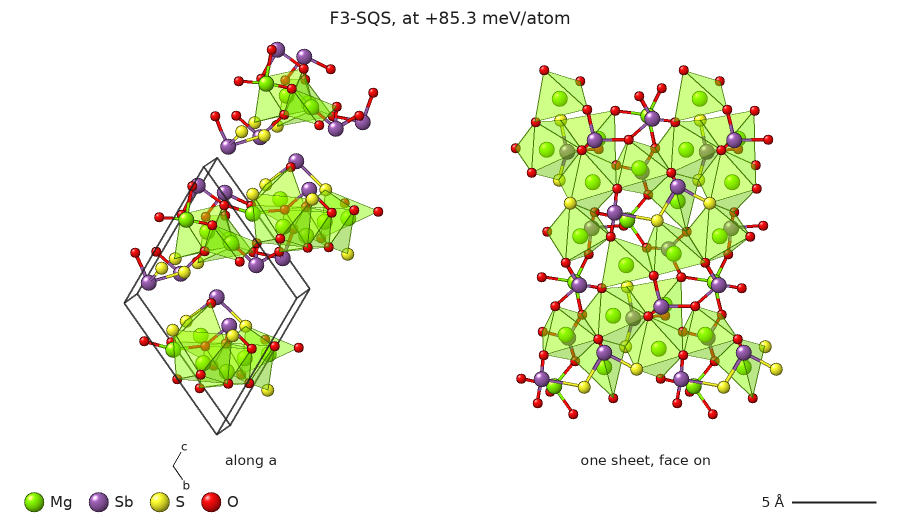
F3-SQS, at +85.3 meV/atom, seen along a (left) and as one sheet, face on (right), with its conventional cell outlined. Polyhedra are drawn round Mg where four to nine neighbours enclose it.

## Competing phases

98 phases of these elements were relaxed in the same potential. They are known or predicted structures, some with an element swapped. The lowest mixture of them with the composition Mg5Sb4S2O9, by shares of the atoms, with formation energies in eV per atom:
0.3667 of MgO (Fm-3m), -3.0945
0.4667 of MgSb2O4 (P42/mbc), -1.9667
0.1667 of Sb2S3 (Pnma), -0.3139
The mixture's formation energy is -2.1047 and that of the lowest state of Mg5Sb4S2O9 is -2.0214 eV per atom, so the crystal lies 83.4 meV/atom above the mixture at 0 K, without zero-point energy. At 0 K in this potential, Mg5Sb4S2O9 is unstable against decomposition into MgO, MgSb2O4 and Sb2S3. A competing phase that the list lacks would raise that height.

Other phases, with the space group that each started in, its formation energy in eV per atom and its height in meV per atom above that mixture's plane, which isn't unique, as the mixture has fewer phases than elements:
Sb (R-3m) 0.000, 0
Sb2S2O (P-1) -0.693, +22
SbS (C2/c) -0.238, +24
Sb2S2O (C2/m) -0.689, +25
Mg4Sb2O9 (P-3c1) -2.463, +29
Sb16S3 (R-3m) -0.045, +37
Sb2S3 (C2/m) -0.276, +38
Sb2S3 (P-1) -0.275, +39
Sb8S9 (P2/c) -0.237, +40
SbS (P21/c) -0.221, +41
Sb (Pm-3m) 0.044, +44
Sb (Pmma) 0.044, +44
Mg4Sb2O9 (P-1) -2.447, +46
MgO (P63/mmc) -3.048, +46
Sb10S3 (R-3m) -0.070, +50
Sb4S5 (P21/m) -0.239, +51
Sb8S3 (R-3m) -0.086, +57
Sb2O3 (Fd-3m) -1.452, +64
Sb2S (P-3m1) -0.111, +64
MgSb2O6 (P42/mnm) -2.025, +66
MgO (P63/mmc) -3.026, +68
MgO (R-3m) -3.025, +70
Sb2O3 (Pccn) -1.446, +70
Sb4S3 (R-3m) -0.147, +77
SbS (P-3m1) -0.180, +82
Sb8S9 (R-3m) -0.195, +82
Sb2O3 (P21/c) -1.424, +92
SbS2 (C2/m) -0.250, +98
Sb2O3 (P212121) -1.416, +99
SbS2 (P21) -0.245, +104
MgSb2S4 (C2/m) -0.710, +113
Sb11S18 (P1) -0.207, +118
SbO2 (C2/c) -1.560, +124
SbO2 (Pna21) -1.556, +128
SbO2 (Pnna) -1.551, +133
MgSb2O6 (P-31m) -1.955, +136
Sb4O7 (P-1) -1.462, +145
MgSO4 (Cmcm) -2.220, +161
Mg3S2O9 (P21/m) -2.321, +162
MgSO4 (Pnma) -2.215, +167
Mg2SO5 (C2/m) -2.383, +177
Sb6S2O15 (Ccc2) -1.490, +203
MgSO4 (I-4) -2.150, +231
MgSO3 (R-3) -2.115, +237
Mg2SO (Pmmn) -2.344, +250
MgSO3 (P21/c) -2.100, +253
Sb2SO6 (P21212) -1.483, +259
Sb6O13 (P21/m) -1.457, +272
Sb6O13 (Imm2) -1.457, +272
Sb2O5 (C2/c) -1.472, +333
MgS (Fm-3m) -1.740, +353
Sb2S2O9 (P41212) -1.464, +366
MgS2O7 (P-1) -1.870, +369
MgS2 (Pa-3) -1.186, +384
MgS (P63mc) -1.703, +390
MgS (R3m) -1.701, +393
Sb2S3O12 (P21/c) -1.441, +434
Sb2S3O12 (R-3c) -1.416, +459
Sb2S3O12 (P21/c) -1.416, +460
Sb2S3O12 (R-3) -1.414, +461
S (Fddd) 0.000, +523
S (P2/c) 0.002, +525
S (P21) 0.003, +526
S (P212121) 0.007, +530
SbSO5 (P-1) -1.337, +542
SbS2O8 (Pbca) -1.359, +574
Sb3O8 (P2/c) -1.245, +592
Sb2S6O21 (P-1) -1.344, +593
MgSb4 (P41212) -0.129, +604
MgSb4 (P21/c) -0.127, +605
S8O (Pca21) -0.120, +626
SO2 (Aea2) -1.134, +724
SO2 (P212121) -1.128, +730
S4O9 (R-3) -1.109, +801
MgSO6 (P212121) -1.605, +812
S2O5 (P21) -1.123, +831
S2O5 (P21/c) -1.122, +831
SO3 (P21/c) -1.173, +852
SO3 (P-421c) -1.170, +855
SO3 (Pna21) -1.167, +858
MgO2 (Pa-3) -1.981, +924
MgSb (Pbca) -0.376, +1456
SO5 (P21/c) -0.735, +1458
Mg3Sb2 (Ia-3) -0.495, +1703
Mg3Sb2 (P-3m1) -0.492, +1706
O2 (C2/m) 0.000, +2526
O2 (P41212) 0.000, +2526
Mg15Sb (P-6m2) -0.036, +3398
Mg (P63/mmc) 0.000, +3663
Mg (P63/mmc) 0.007, +3670
Mg (Im-3m) 0.030, +3693
Mg (I4/mmm) 0.030, +3693

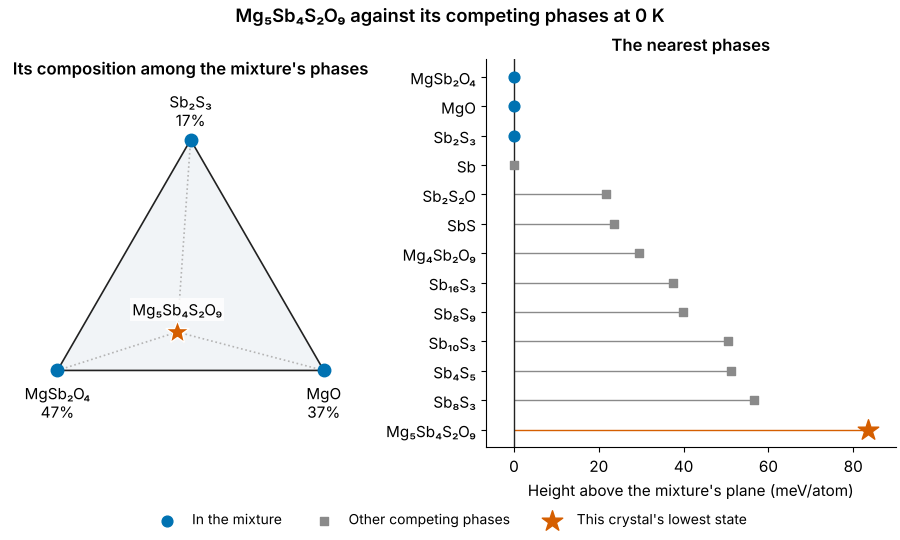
At 0 K the lowest state of Mg5Sb4S2O9 lies 83.4 meV/atom above the lowest mixture of the competing phases that were tried, which by shares of the atoms is 47% MgSb2O4, 37% MgO and 17% Sb2S3. On the right, the lowest form of each nearby phase is set against a plane through the mixture's energies. With fewer phases than elements that plane isn't unique, so the other phases' heights depend on its choice.

## The polymorphs against temperature

A polymorph is one ordered structure, or one framework with all its orderings, and states of nearly the same structure count as one. Its free energy is its static energy, with the free energy of its own orderings if it has any, plus harmonic vibrations, which for a framework are interpolated between those of up to three orderings. The symmetry copies of a framework's lowest ordering don't count as entropy in it, though some may remain where its symmetry wasn't found. Polymorphs don't mix: at each temperature the crystal takes the one of lowest free energy. The harmonic estimate flatters floppy frameworks, above all when hot, and knows nothing of melting. Orderings are worked out for only a few frameworks at most, so any other polymorph has no entropy of mixing, and its free energy is an upper bound.

The polymorphs in order of free energy at 300 K, with the space group (at a tolerance of its own, so it can differ from the other tables') and the volume in Å³/atom of the lowest state, and the energy in meV per atom above the products: static, and then the free energy at 100, 300, 600 and 900 K:
S1, P-1, 16.17: +83.4; +81.8, +79.7, +76.1, +72.4 (orderings of one framework, which takes in F2)
F1, P1, 16.79: +90.5; +89.1, +87.3, +84.0, +80.5 (orderings of one framework)
S11, P1, 15.78: +92.9; +91.0, +89.0, +85.5, +81.8
F3, P1, 15.56: +93.3; +91.3, +89.3, +85.2, +80.5 (orderings of one framework)
S51, P1, 16.23: +95.5; +94.0, +92.6, +89.9, +87.1
S115, P1, 16.21: +98.7; +96.6, +93.6, +88.2, +82.6 (its lowest state is S106)
S92, P1, 16.71: +98.0; +96.1, +94.1, +90.5, +86.8
S178, P1, 16.27: +101.3; +99.3, +96.8, +92.3, +87.9
S152, P1, 16.78: +100.7; +99.0, +96.8, +93.1, +89.4
S185, P1, 16.24: +101.6; +99.5, +97.2, +93.0, +88.8 (vibrations borrowed from the most alike state)
S197, P1, 17.43: +101.9; +100.2, +97.7, +93.5, +89.3
S226, P1, 16.77: +103.0; +100.8, +98.3, +93.8, +89.3

Would Mg5Sb4S2O9 split into other compounds? At each temperature in K, its lowest polymorph, that polymorph's free energy in meV per atom above the products', so that it splits where this is positive, and the reaction:
0 (static): S1, +83.4; 3 Mg5Sb4S2O9 → 11 MgO + 4 MgSb2O4 + 2 Sb2S3
100: S1, +81.8; 3 Mg5Sb4S2O9 → 11 MgO + 4 MgSb2O4 + 2 Sb2S3
200: S1, +80.8; 3 Mg5Sb4S2O9 → 11 MgO + 4 MgSb2O4 + 2 Sb2S3
300: S1, +79.7; 3 Mg5Sb4S2O9 → 11 MgO + 4 MgSb2O4 + 2 Sb2S3
450: S1, +77.9; 3 Mg5Sb4S2O9 → 11 MgO + 4 MgSb2O4 + 2 Sb2S3
600: S1, +76.1; 3 Mg5Sb4S2O9 → 11 MgO + 4 MgSb2O4 + 2 Sb2S3
750: S1, +74.2; 3 Mg5Sb4S2O9 → 11 MgO + 4 MgSb2O4 + 2 Sb2S3
900: S1, +72.4; 3 Mg5Sb4S2O9 → 11 MgO + 4 MgSb2O4 + 2 Sb2S3

In this potential, at 100, 200, 300, 450, 600, 750 and 900 K Mg5Sb4S2O9 is unstable, and would split into MgO, MgSb2O4 and Sb2S3. The products are the lowest mixture of the competing phases at each temperature, as ordered harmonic solids or ideal gases at 1 bar. There are no liquids, so a temperature at which a gas appears is rough. They form no solid solutions, which flatters a hot crystal. Nothing here says how fast it would split.

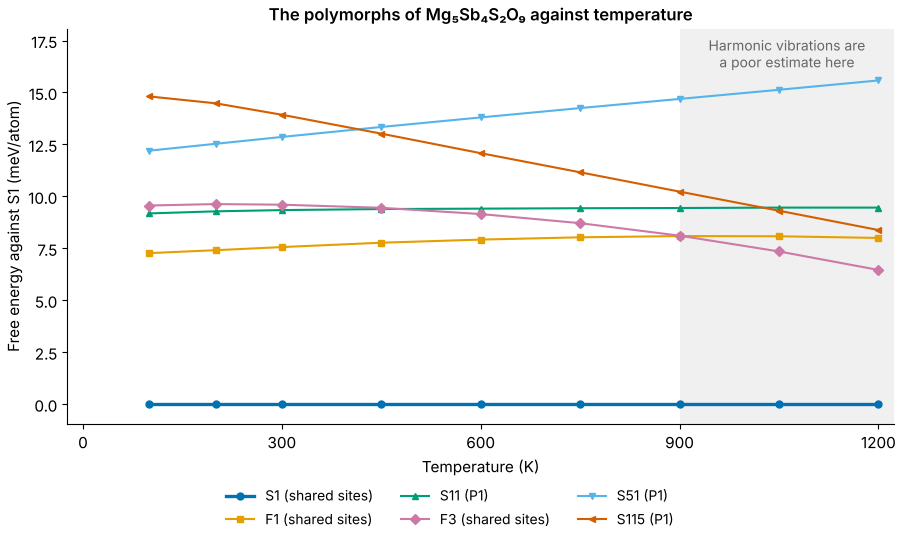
The free energies of the 6 polymorphs that come nearest to the lowest at some temperature up to 900 K, each with harmonic vibrations and any orderings of its own. The lowest is S1 from 100 to 900 K. The next is F1 at 300 K, 7.6 meV/atom higher, and F1 at 900 K, 8.1 meV/atom higher.

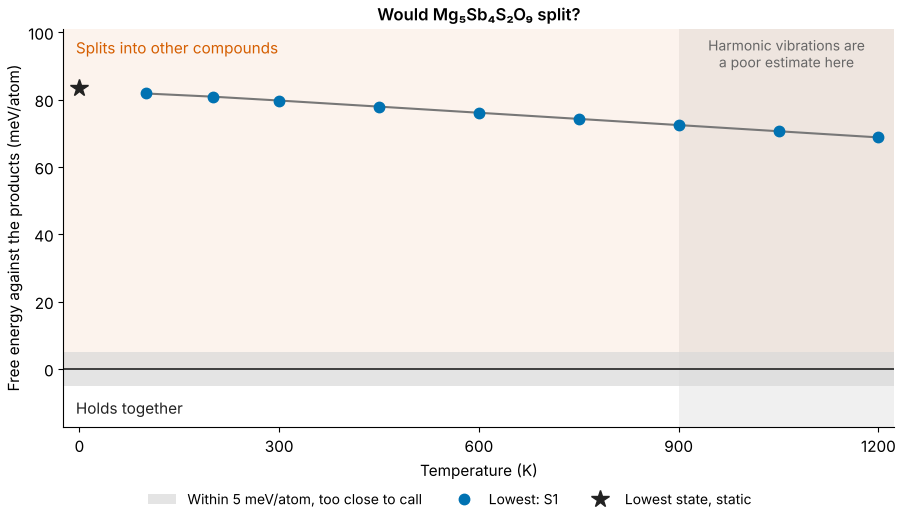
The free energy of the lowest polymorph against the lowest products at each temperature, in the learned potential with harmonic vibrations on both sides. It lies at +79.7 meV/atom at 300 K and +72.4 at 900 K. The products are MgO, MgSb2O4 and Sb2S3 at 300 K, and the same at 900 K. They form no solid solutions, and nothing is allowed to melt.
